# The melt: density, structure, diffusion and viscosity: Zr2Si3Se9O, polymorph S1

The nominal charges in Zr2Si3Se9O are Zr +4, Si +4, Se -2 and O -2.

Classical molecular dynamics of the melt in a learned interatomic potential, with diffusion from mean squared displacements and viscosity from the Green–Kubo relation. A melt has no memory of a polymorph, so this holds for the composition. The box holds 225 atoms for 82 ps, so the melt cannot part into two liquids or lose a gas as a real one might, and diffusion in so small a box is somewhat too slow. The nuclei are classical, and the potential has no explicit electrons.

A box of 225 atoms was melted at 2600 K and drawn out into a cube. Copies were run at 1.05, 1.2 and 1.35 times 1910 K, from which a slab of polymorph S1 showed signs of melting beside its melt in the runs on the crystal. The melting point may lie well below that. Each settled for 12 ps and was measured for 20 ps at zero pressure, and then ran for 50 ps at its mean volume with a weak thermostat. The time step was 2 fs.

A run is left out if it swelled to over 2.5 times the volume of the crystal at rest, as when something boils off, or if its volume drifted steadily by over 6% from the first three tenths of the measured stretch to the last three. So is any run hotter than one that swelled.

| T (K) | Volume over the crystal's | Drift (%) | Kept |
| --- | --- | --- | --- |
| 2010 | 1.25 ± 0.03 | -2.6 | yes |
| 2290 | 1.31 ± 0.02 | 2.7 | yes |
| 2580 | 1.26 ± 0.04 | 4.2 | yes |

At 2580 K the volume still changed by over 3%, so the values there are rough.

## Density and heat capacity

The enthalpy is measured from the crystal at rest, whose volume is 25.44 Å³ per atom. Errors are from five blocks, and are doubled, since a melt's blocks are correlated. The density is 1.66054 × 66.229/V, where 66.229 is the mean atomic mass.

| T set (K) | T found (K) | Enthalpy (meV/atom) | V (Å³/atom) | Density (g/cm³) |
| --- | --- | --- | --- | --- |
| 2010 | 1968 | 820.3 ± 16.6 | 31.84 ± 0.66 | 3.454 ± 0.071 |
| 2290 | 2258 | 985.1 ± 10.5 | 33.35 ± 0.41 | 3.297 ± 0.041 |
| 2580 | 2524 | 1102.7 ± 27.4 | 32.09 ± 0.90 | 3.427 ± 0.096 |

A melt that is still settling, or boiling, shows a drift. These are successive tenths of each measured stretch, as the enthalpy and V.

| Tenth | 2010 K | 2290 K | 2580 K |
| --- | --- | --- | --- |
| 1 | 852.2, 32.23 | 997.2, 32.37 | 1067.6, 32.70 |
| 2 | 829.8, 31.78 | 1000.1, 33.13 | 1097.1, 31.07 |
| 3 | 830.0, 32.76 | 991.5, 33.38 | 1115.2, 30.58 |
| 4 | 821.2, 33.22 | 974.8, 32.59 | 1141.7, 30.82 |
| 5 | 834.0, 32.79 | 992.2, 32.76 | 1135.1, 31.66 |
| 6 | 827.1, 30.70 | 997.3, 34.33 | 1147.6, 31.80 |
| 7 | 813.1, 30.63 | 978.3, 33.47 | 1126.6, 33.90 |
| 8 | 774.0, 31.56 | 980.6, 34.14 | 1056.2, 32.67 |
| 9 | 806.4, 31.47 | 977.2, 33.98 | 1068.1, 32.17 |
| 10 | 814.8, 31.22 | 962.1, 33.41 | 1072.1, 33.49 |

A straight line's slope is Σ (T − T̄) y / Σ (T − T̄)², with the temperatures found, and its error is from the points' errors or their scatter, whichever is larger. With y = ln V the expansion is 2.52/154664 = 16 ± 88 × 10⁻⁶/K, and with y the enthalpy the heat capacity is 78719/154664 = 0.5090 meV/K per atom, or 5.91 ± 0.66 k.

## Structure

g(r) is the density of one element's atoms at a distance r from another's, over their mean density. It was gathered in steps of 0.05 Å, and is printed in steps of 0.1 Å from the first that isn't empty.

At 2010 K:

| r (Å) | O–O | O–Si | O–Se | O–Zr | Si–Si | Si–Se | Si–Zr | Se–Se | Se–Zr | Zr–Zr |
| --- | --- | --- | --- | --- | --- | --- | --- | --- | --- | --- |
| 1.45 | 0 | 1.18 | 0 | 0 | 0 | 0 | 0 | 0 | 0 | 0 |
| 1.55 | 0 | 12.87 | 0 | 0 | 0 | 0 | 0 | 0 | 0 | 0 |
| 1.65 | 0 | 21.76 | 0 | 0.11 | 0 | 0 | 0 | 0 | 0 | 0 |
| 1.75 | 0 | 11.99 | 0 | 1.73 | 0 | 0 | 0 | 0 | 0 | 0 |
| 1.85 | 0 | 3.68 | 0 | 8.09 | 0 | 0 | 0 | 0 | 0 | 0 |
| 1.95 | 0 | 1.00 | 0 | 12.53 | 0 | 0.18 | 0 | 0 | 0 | 0 |
| 2.05 | 0 | 0.36 | 0 | 9.81 | 0.04 | 1.49 | 0 | 0 | 0 | 0 |
| 2.15 | 0.09 | 0.04 | 0 | 5.89 | 0.18 | 4.22 | 0 | 0.04 | 0.01 | 0 |
| 2.25 | 0.39 | 0.11 | 0 | 3.58 | 0.63 | 5.94 | 0 | 0.18 | 0.22 | 0 |
| 2.35 | 1.30 | 0.11 | 0.01 | 2.19 | 0.70 | 5.27 | 0.01 | 0.25 | 1.16 | 0 |
| 2.45 | 1.95 | 0.09 | 0.03 | 1.19 | 0.69 | 3.34 | 0.07 | 0.28 | 3.14 | 0 |
| 2.55 | 2.75 | 0.06 | 0.12 | 0.81 | 0.81 | 1.79 | 0.17 | 0.20 | 4.69 | 0 |
| 2.65 | 3.06 | 0.09 | 0.34 | 0.55 | 0.80 | 1.02 | 0.34 | 0.16 | 4.89 | 0 |
| 2.75 | 3.27 | 0.14 | 0.75 | 0.35 | 0.82 | 0.60 | 0.50 | 0.17 | 4.40 | 0 |
| 2.85 | 2.71 | 0.18 | 1.27 | 0.29 | 0.90 | 0.41 | 0.71 | 0.24 | 3.26 | 0.01 |
| 2.95 | 2.10 | 0.37 | 1.89 | 0.17 | 1.08 | 0.36 | 1.00 | 0.38 | 2.26 | 0.12 |
| 3.05 | 1.62 | 0.31 | 2.53 | 0.14 | 1.42 | 0.30 | 1.49 | 0.54 | 1.57 | 0.18 |
| 3.15 | 1.48 | 0.41 | 2.70 | 0.28 | 1.54 | 0.32 | 1.65 | 0.79 | 0.99 | 0.49 |
| 3.25 | 1.22 | 0.54 | 2.76 | 0.25 | 1.38 | 0.40 | 1.81 | 1.10 | 0.74 | 1.03 |
| 3.35 | 0.94 | 0.63 | 2.72 | 0.32 | 1.12 | 0.40 | 1.78 | 1.38 | 0.57 | 1.30 |
| 3.45 | 0.88 | 0.69 | 2.33 | 0.35 | 1.12 | 0.49 | 1.85 | 1.64 | 0.50 | 1.82 |
| 3.55 | 0.58 | 0.79 | 1.96 | 0.34 | 1.11 | 0.55 | 1.71 | 1.85 | 0.40 | 1.97 |
| 3.65 | 0.39 | 0.91 | 1.67 | 0.57 | 1.18 | 0.64 | 1.44 | 1.92 | 0.39 | 1.84 |
| 3.75 | 0.66 | 0.89 | 1.28 | 0.60 | 0.99 | 0.65 | 1.39 | 1.94 | 0.38 | 2.08 |
| 3.85 | 0.79 | 0.99 | 1.07 | 0.70 | 0.98 | 0.75 | 1.29 | 1.89 | 0.39 | 2.10 |
| 3.95 | 0.47 | 1.04 | 0.90 | 0.88 | 0.86 | 0.78 | 1.04 | 1.73 | 0.42 | 1.77 |
| 4.05 | 0.44 | 0.96 | 0.76 | 0.83 | 0.83 | 0.84 | 1.14 | 1.52 | 0.50 | 1.70 |
| 4.15 | 0.50 | 1.05 | 0.81 | 0.95 | 0.62 | 0.87 | 1.10 | 1.38 | 0.51 | 1.43 |
| 4.25 | 0.40 | 1.05 | 0.70 | 0.98 | 0.60 | 0.88 | 1.03 | 1.20 | 0.60 | 1.20 |
| 4.35 | 0.56 | 1.17 | 0.74 | 0.94 | 0.54 | 0.95 | 0.93 | 1.05 | 0.68 | 1.26 |
| 4.45 | 0.51 | 1.07 | 0.80 | 1.05 | 0.53 | 0.96 | 0.89 | 0.94 | 0.77 | 1.19 |
| 4.55 | 0.45 | 0.97 | 0.72 | 1.05 | 0.49 | 1.01 | 0.84 | 0.86 | 0.84 | 0.95 |
| 4.65 | 0.37 | 0.99 | 0.75 | 1.05 | 0.56 | 1.00 | 0.74 | 0.81 | 0.89 | 1.04 |
| 4.75 | 0.59 | 1.05 | 0.67 | 1.21 | 0.56 | 1.04 | 0.80 | 0.78 | 0.93 | 1.11 |
| 4.85 | 0.58 | 1.01 | 0.74 | 1.17 | 0.63 | 1.08 | 0.73 | 0.77 | 1.01 | 1.06 |
| 4.95 | 0.94 | 1.05 | 0.72 | 1.23 | 0.67 | 1.09 | 0.66 | 0.79 | 1.05 | 0.91 |
| 5.05 | 0.87 | 0.88 | 0.73 | 1.18 | 0.61 | 1.10 | 0.72 | 0.81 | 1.07 | 0.93 |
| 5.15 | 0.73 | 1.02 | 0.77 | 1.16 | 0.67 | 1.14 | 0.65 | 0.84 | 1.11 | 0.86 |
| 5.25 | 0.81 | 0.86 | 0.77 | 1.08 | 0.78 | 1.20 | 0.66 | 0.86 | 1.16 | 0.87 |
| 5.35 | 0.93 | 0.93 | 0.80 | 1.11 | 0.75 | 1.21 | 0.74 | 0.84 | 1.16 | 0.82 |
| 5.45 | 1.00 | 0.76 | 0.81 | 1.21 | 0.94 | 1.14 | 0.71 | 0.86 | 1.18 | 0.74 |
| 5.55 | 1.25 | 0.75 | 0.89 | 1.06 | 0.83 | 1.16 | 0.78 | 0.87 | 1.17 | 0.64 |
| 5.65 | 1.08 | 0.76 | 0.92 | 1.15 | 0.95 | 1.12 | 0.79 | 0.89 | 1.15 | 0.67 |
| 5.75 | 1.10 | 0.74 | 0.98 | 0.93 | 1.06 | 1.07 | 0.85 | 0.88 | 1.13 | 0.63 |
| 5.85 | 0.96 | 0.71 | 1.01 | 0.90 | 1.00 | 1.02 | 0.93 | 0.90 | 1.15 | 0.66 |
| 5.95 | 1.10 | 0.83 | 1.03 | 0.90 | 1.05 | 0.98 | 0.97 | 0.91 | 1.13 | 0.64 |

At 2290 K:

| r (Å) | O–O | O–Si | O–Se | O–Zr | Si–Si | Si–Se | Si–Zr | Se–Se | Se–Zr | Zr–Zr |
| --- | --- | --- | --- | --- | --- | --- | --- | --- | --- | --- |
| 1.45 | 0 | 2.50 | 0 | 0 | 0 | 0 | 0 | 0 | 0 | 0 |
| 1.55 | 0 | 15.28 | 0 | 0 | 0 | 0 | 0 | 0 | 0 | 0 |
| 1.65 | 0 | 24.45 | 0 | 0.04 | 0 | 0 | 0 | 0 | 0 | 0 |
| 1.75 | 0 | 12.68 | 0.01 | 1.99 | 0 | 0 | 0 | 0 | 0 | 0 |
| 1.85 | 0 | 4.03 | 0 | 6.19 | 0 | 0.01 | 0 | 0 | 0 | 0 |
| 1.95 | 0 | 1.09 | 0 | 10.51 | 0 | 0.21 | 0 | 0 | 0 | 0 |
| 2.05 | 0 | 0.59 | 0 | 9.41 | 0.06 | 1.46 | 0 | 0.02 | 0 | 0 |
| 2.15 | 0.46 | 0.11 | 0 | 5.58 | 0.30 | 3.79 | 0 | 0.10 | 0.03 | 0 |
| 2.25 | 1.01 | 0.13 | 0.01 | 3.53 | 0.88 | 5.30 | 0 | 0.27 | 0.34 | 0 |
| 2.35 | 2.45 | 0.05 | 0.01 | 1.95 | 1.17 | 4.54 | 0.03 | 0.38 | 1.44 | 0 |
| 2.45 | 5.24 | 0.06 | 0.07 | 1.21 | 1.03 | 3.14 | 0.06 | 0.34 | 3.30 | 0 |
| 2.55 | 6.39 | 0.10 | 0.16 | 0.92 | 0.87 | 1.96 | 0.21 | 0.29 | 4.96 | 0 |
| 2.65 | 9.00 | 0.19 | 0.37 | 0.51 | 0.82 | 1.25 | 0.38 | 0.26 | 4.83 | 0 |
| 2.75 | 6.61 | 0.24 | 0.70 | 0.42 | 1.00 | 0.77 | 0.51 | 0.26 | 4.26 | 0.01 |
| 2.85 | 5.17 | 0.34 | 1.11 | 0.33 | 1.20 | 0.54 | 0.87 | 0.32 | 3.32 | 0.09 |
| 2.95 | 3.61 | 0.48 | 1.73 | 0.23 | 1.38 | 0.45 | 0.97 | 0.43 | 2.36 | 0.16 |
| 3.05 | 1.92 | 0.49 | 2.31 | 0.24 | 1.64 | 0.43 | 1.21 | 0.61 | 1.62 | 0.25 |
| 3.15 | 1.24 | 0.60 | 2.49 | 0.25 | 1.77 | 0.42 | 1.30 | 0.83 | 1.14 | 0.57 |
| 3.25 | 0.84 | 0.82 | 2.50 | 0.31 | 1.47 | 0.44 | 1.58 | 1.10 | 0.85 | 0.91 |
| 3.35 | 0.99 | 0.87 | 2.53 | 0.42 | 1.13 | 0.51 | 1.71 | 1.28 | 0.64 | 1.58 |
| 3.45 | 0.57 | 1.06 | 2.16 | 0.50 | 1.11 | 0.55 | 1.72 | 1.57 | 0.55 | 1.88 |
| 3.55 | 0.34 | 0.89 | 1.85 | 0.42 | 1.06 | 0.61 | 1.58 | 1.66 | 0.45 | 2.12 |
| 3.65 | 0.35 | 1.11 | 1.55 | 0.45 | 0.86 | 0.70 | 1.28 | 1.76 | 0.41 | 1.94 |
| 3.75 | 0.39 | 0.92 | 1.28 | 0.74 | 0.97 | 0.73 | 1.22 | 1.80 | 0.40 | 2.10 |
| 3.85 | 0.43 | 1.11 | 1.05 | 0.77 | 0.88 | 0.79 | 1.10 | 1.72 | 0.44 | 2.17 |
| 3.95 | 0.84 | 1.21 | 1.01 | 0.74 | 0.92 | 0.79 | 1.08 | 1.62 | 0.47 | 1.82 |
| 4.05 | 0.65 | 0.98 | 0.86 | 0.82 | 0.79 | 0.86 | 1.00 | 1.49 | 0.50 | 1.46 |
| 4.15 | 0.57 | 1.08 | 0.78 | 0.97 | 0.76 | 0.92 | 1.07 | 1.36 | 0.53 | 1.44 |
| 4.25 | 0.66 | 1.16 | 0.85 | 1.14 | 0.75 | 0.93 | 0.95 | 1.19 | 0.64 | 1.18 |
| 4.35 | 0.60 | 1.00 | 0.75 | 1.25 | 0.73 | 0.96 | 0.99 | 1.15 | 0.67 | 1.13 |
| 4.45 | 0.82 | 0.96 | 0.73 | 1.29 | 0.77 | 0.95 | 0.93 | 1.03 | 0.75 | 1.09 |
| 4.55 | 0.88 | 0.95 | 0.78 | 1.29 | 0.72 | 0.94 | 0.86 | 0.93 | 0.79 | 1.02 |
| 4.65 | 0.98 | 1.04 | 0.84 | 1.33 | 0.67 | 1.01 | 0.82 | 0.89 | 0.84 | 1.08 |
| 4.75 | 0.85 | 0.90 | 0.80 | 1.13 | 0.77 | 1.05 | 0.78 | 0.88 | 0.91 | 1.08 |
| 4.85 | 0.85 | 0.99 | 0.79 | 1.23 | 0.74 | 1.08 | 0.75 | 0.85 | 0.93 | 0.98 |
| 4.95 | 0.90 | 1.03 | 0.80 | 1.28 | 0.81 | 1.07 | 0.73 | 0.86 | 1.01 | 0.94 |
| 5.05 | 0.93 | 0.90 | 0.79 | 1.25 | 0.81 | 1.08 | 0.72 | 0.86 | 1.02 | 0.88 |
| 5.15 | 0.96 | 0.97 | 0.78 | 1.26 | 0.84 | 1.10 | 0.69 | 0.85 | 1.08 | 0.97 |
| 5.25 | 0.57 | 0.98 | 0.82 | 1.18 | 0.82 | 1.09 | 0.72 | 0.88 | 1.05 | 0.86 |
| 5.35 | 0.98 | 0.83 | 0.93 | 1.08 | 0.91 | 1.11 | 0.75 | 0.85 | 1.08 | 0.84 |
| 5.45 | 0.96 | 0.91 | 0.89 | 1.12 | 0.92 | 1.13 | 0.77 | 0.89 | 1.13 | 0.68 |
| 5.55 | 0.85 | 0.90 | 0.96 | 1.08 | 0.92 | 1.07 | 0.82 | 0.92 | 1.13 | 0.75 |
| 5.65 | 0.68 | 0.92 | 0.94 | 1.11 | 1.01 | 1.10 | 0.81 | 0.88 | 1.15 | 0.65 |
| 5.75 | 1.04 | 0.87 | 0.98 | 0.95 | 1.06 | 1.07 | 0.82 | 0.88 | 1.15 | 0.66 |
| 5.85 | 0.88 | 0.88 | 0.99 | 0.99 | 1.03 | 1.04 | 0.88 | 0.88 | 1.15 | 0.66 |
| 5.95 | 0.80 | 0.85 | 1.08 | 0.88 | 1.04 | 0.99 | 0.92 | 0.90 | 1.16 | 0.71 |

At 2580 K:

| r (Å) | O–O | O–Si | O–Se | O–Zr | Si–Si | Si–Se | Si–Zr | Se–Se | Se–Zr | Zr–Zr |
| --- | --- | --- | --- | --- | --- | --- | --- | --- | --- | --- |
| 1.35 | 0 | 0.04 | 0 | 0 | 0 | 0 | 0 | 0 | 0 | 0 |
| 1.45 | 0 | 2.41 | 0 | 0 | 0 | 0 | 0 | 0 | 0 | 0 |
| 1.55 | 0 | 14.84 | 0 | 0 | 0 | 0 | 0 | 0 | 0 | 0 |
| 1.65 | 0 | 17.78 | 0 | 0.04 | 0 | 0 | 0 | 0 | 0 | 0 |
| 1.75 | 0 | 10.74 | 0 | 2.30 | 0 | 0 | 0 | 0 | 0 | 0 |
| 1.85 | 0 | 4.21 | 0 | 7.68 | 0 | 0.01 | 0 | 0 | 0 | 0 |
| 1.95 | 0 | 1.51 | 0 | 10.51 | 0.01 | 0.28 | 0 | 0 | 0 | 0 |
| 2.05 | 0.10 | 0.46 | 0 | 10.00 | 0.12 | 1.30 | 0 | 0.02 | 0 | 0 |
| 2.15 | 0.26 | 0.41 | 0.02 | 6.03 | 0.43 | 2.97 | 0 | 0.14 | 0.04 | 0 |
| 2.25 | 1.11 | 0.16 | 0 | 2.97 | 0.76 | 3.94 | 0.01 | 0.37 | 0.37 | 0 |
| 2.35 | 1.76 | 0.18 | 0.01 | 1.56 | 1.27 | 3.77 | 0.04 | 0.47 | 1.55 | 0 |
| 2.45 | 4.95 | 0.23 | 0.08 | 0.92 | 1.16 | 2.72 | 0.15 | 0.50 | 3.05 | 0 |
| 2.55 | 5.27 | 0.24 | 0.19 | 0.61 | 1.02 | 1.97 | 0.30 | 0.38 | 4.39 | 0 |
| 2.65 | 5.42 | 0.22 | 0.51 | 0.50 | 0.98 | 1.30 | 0.53 | 0.37 | 4.45 | 0 |
| 2.75 | 5.62 | 0.34 | 0.77 | 0.34 | 0.86 | 0.93 | 0.77 | 0.38 | 3.77 | 0.04 |
| 2.85 | 4.18 | 0.42 | 1.15 | 0.26 | 1.01 | 0.75 | 0.95 | 0.44 | 3.01 | 0.06 |
| 2.95 | 2.54 | 0.43 | 1.35 | 0.25 | 1.10 | 0.66 | 1.18 | 0.55 | 2.25 | 0.11 |
| 3.05 | 1.99 | 0.70 | 1.78 | 0.22 | 1.09 | 0.59 | 1.27 | 0.69 | 1.57 | 0.31 |
| 3.15 | 1.69 | 0.78 | 2.14 | 0.20 | 1.21 | 0.63 | 1.29 | 0.88 | 1.15 | 0.59 |
| 3.25 | 1.50 | 0.62 | 2.24 | 0.28 | 1.11 | 0.62 | 1.35 | 1.10 | 0.90 | 0.85 |
| 3.35 | 1.06 | 0.82 | 2.15 | 0.28 | 0.91 | 0.65 | 1.54 | 1.28 | 0.75 | 1.24 |
| 3.45 | 0.79 | 0.85 | 1.95 | 0.32 | 0.99 | 0.69 | 1.61 | 1.36 | 0.55 | 1.24 |
| 3.55 | 0.87 | 0.97 | 1.68 | 0.28 | 1.04 | 0.71 | 1.42 | 1.52 | 0.53 | 1.42 |
| 3.65 | 1.01 | 0.94 | 1.46 | 0.39 | 0.97 | 0.77 | 1.26 | 1.55 | 0.49 | 1.51 |
| 3.75 | 0.61 | 0.96 | 1.33 | 0.49 | 1.00 | 0.79 | 1.28 | 1.59 | 0.47 | 1.66 |
| 3.85 | 0.36 | 1.05 | 1.14 | 0.54 | 0.82 | 0.83 | 1.13 | 1.55 | 0.49 | 1.54 |
| 3.95 | 0.71 | 1.02 | 1.10 | 0.56 | 0.94 | 0.84 | 1.13 | 1.49 | 0.53 | 1.56 |
| 4.05 | 0.55 | 0.99 | 0.93 | 0.71 | 0.82 | 0.86 | 1.08 | 1.40 | 0.57 | 1.39 |
| 4.15 | 0.57 | 1.16 | 0.93 | 0.88 | 0.80 | 0.92 | 1.08 | 1.30 | 0.57 | 1.25 |
| 4.25 | 0.61 | 1.06 | 0.93 | 0.91 | 0.82 | 0.90 | 1.08 | 1.18 | 0.65 | 1.07 |
| 4.35 | 0.50 | 1.08 | 0.81 | 1.04 | 0.82 | 0.93 | 1.07 | 1.11 | 0.72 | 1.07 |
| 4.45 | 0.73 | 1.05 | 0.84 | 0.95 | 0.81 | 0.94 | 0.96 | 1.05 | 0.77 | 0.89 |
| 4.55 | 0.61 | 1.07 | 0.86 | 1.05 | 0.75 | 0.97 | 0.94 | 0.94 | 0.79 | 0.97 |
| 4.65 | 0.68 | 0.96 | 0.87 | 1.08 | 0.79 | 0.96 | 0.94 | 0.92 | 0.81 | 0.90 |
| 4.75 | 0.56 | 0.97 | 0.82 | 1.13 | 0.74 | 1.02 | 0.85 | 0.89 | 0.91 | 0.98 |
| 4.85 | 0.69 | 0.99 | 0.88 | 1.04 | 0.81 | 1.01 | 0.84 | 0.91 | 0.90 | 0.95 |
| 4.95 | 0.57 | 0.96 | 0.84 | 1.13 | 0.83 | 1.05 | 0.87 | 0.88 | 0.98 | 0.92 |
| 5.05 | 0.82 | 1.05 | 0.84 | 1.00 | 0.88 | 1.06 | 0.87 | 0.90 | 0.99 | 0.84 |
| 5.15 | 0.94 | 1.03 | 0.76 | 1.01 | 0.92 | 1.13 | 0.86 | 0.92 | 1.02 | 0.87 |
| 5.25 | 0.73 | 1.03 | 0.83 | 1.21 | 0.94 | 1.10 | 0.83 | 0.92 | 1.03 | 0.92 |
| 5.35 | 0.79 | 0.99 | 0.88 | 1.24 | 0.86 | 1.11 | 0.86 | 0.93 | 1.07 | 0.80 |
| 5.45 | 1.02 | 0.94 | 0.91 | 1.26 | 0.90 | 1.11 | 0.89 | 0.92 | 1.04 | 0.84 |
| 5.55 | 1.09 | 0.92 | 0.94 | 1.06 | 0.96 | 1.09 | 0.85 | 0.90 | 1.10 | 0.69 |
| 5.65 | 1.00 | 0.90 | 0.92 | 1.00 | 0.97 | 1.07 | 0.95 | 0.92 | 1.11 | 0.78 |
| 5.75 | 1.10 | 0.88 | 0.96 | 1.13 | 0.93 | 1.07 | 0.89 | 0.91 | 1.12 | 0.71 |
| 5.85 | 1.00 | 0.83 | 0.97 | 0.94 | 0.97 | 1.05 | 0.92 | 0.92 | 1.12 | 0.64 |
| 5.95 | 0.92 | 0.88 | 0.95 | 0.98 | 1.04 | 1.00 | 0.95 | 0.93 | 1.15 | 0.75 |

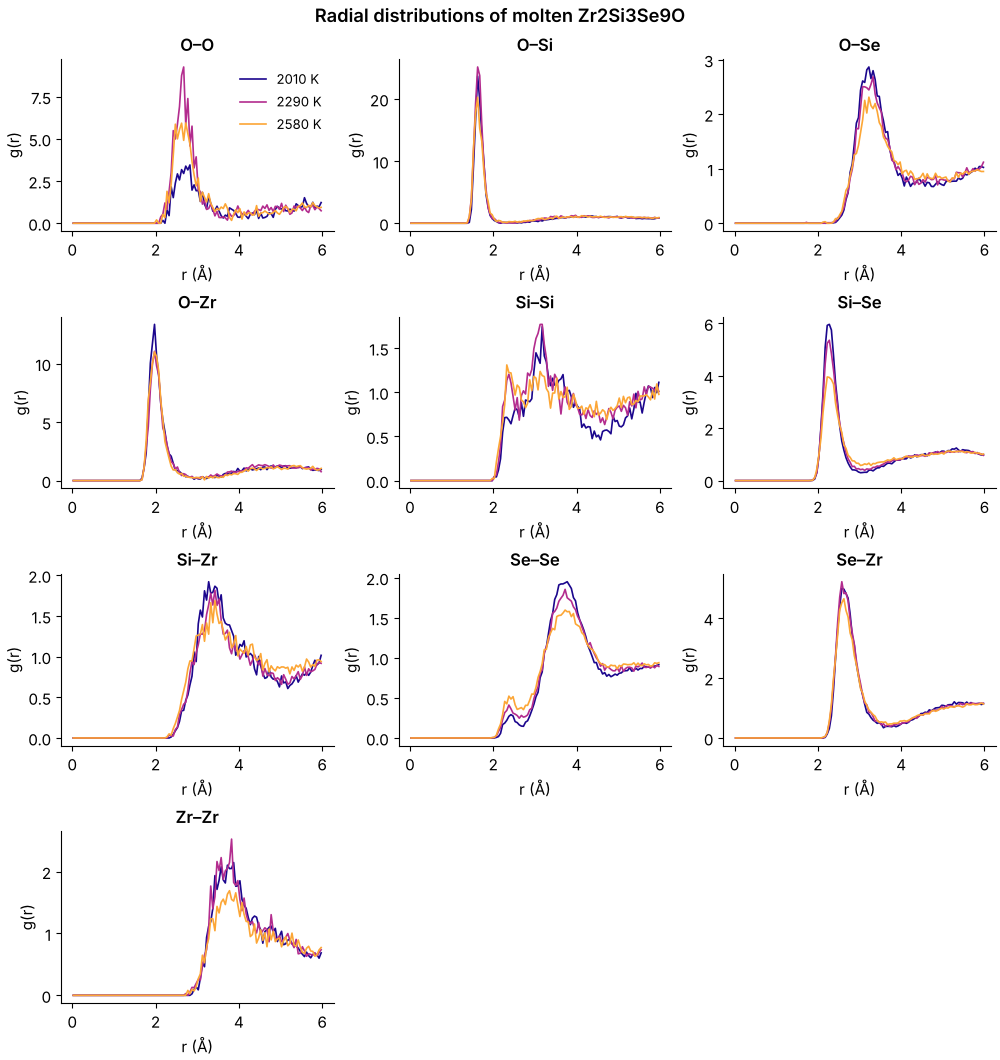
The radial distribution of each pair of elements in molten Zr2Si3Se9O, at 2010, 2290 and 2580 K.

The number of neighbours is the integral of 4πr²ρ g(r) out to the minimum after the first peak, on the finer steps. A peak under 0.8 doesn't count, and a pair is left out unless g(r), smoothed, then falls to under 1 and under 0.6 of the peak within the range gathered.

| T (K) | Pair | Peak (Å) | Height | Minimum (Å) | Of the second round the first | Of the first round the second |
| --- | --- | --- | --- | --- | --- | --- |
| 2010 | O–O | 2.83 | 3.5 | 3.65 | 0.52 | 0.52 |
| 2290 | O–O | 2.68 | 9.3 | 3.65 | 0.87 | 0.87 |
| 2580 | O–O | 2.73 | 5.9 | 3.85 | 0.85 | 0.85 |
| 2010 | O–Si | 1.62 | 23.7 | 2.60 | 1.18 | 0.39 |
| 2290 | O–Si | 1.62 | 25.1 | 2.45 | 1.28 | 0.43 |
| 2580 | O–Si | 1.62 | 20.3 | 2.35 | 1.15 | 0.38 |
| 2010 | O–Se | 3.23 | 2.9 | 4.80 | 9.08 | 1.01 |
| 2290 | O–Se | 3.33 | 2.7 | 4.45 | 7.18 | 0.80 |
| 2580 | O–Se | 3.23 | 2.3 | 5.20 | 10.64 | 1.18 |
| 2010 | O–Zr | 1.98 | 13.4 | 3.05 | 1.07 | 0.53 |
| 2290 | O–Zr | 1.98 | 11.1 | 3.05 | 0.94 | 0.47 |
| 2580 | O–Zr | 1.98 | 11.0 | 3.20 | 1.00 | 0.50 |
| 2010 | Si–Si | 3.18 | 1.7 | 4.55 | 1.96 | 1.96 |
| 2010 | Si–Se | 2.27 | 6.0 | 3.10 | 3.27 | 1.09 |
| 2290 | Si–Se | 2.27 | 5.4 | 3.15 | 3.09 | 1.03 |
| 2580 | Si–Se | 2.23 | 4.0 | 3.10 | 2.91 | 0.97 |
| 2010 | Si–Zr | 3.28 | 1.9 | 5.20 | 2.21 | 3.32 |
| 2290 | Si–Zr | 3.43 | 1.8 | 5.25 | 2.08 | 3.13 |
| 2580 | Si–Zr | 3.43 | 1.7 | 5.25 | 2.32 | 3.48 |
| 2010 | Se–Se | 3.78 | 1.9 | 4.85 | 8.87 | 8.87 |
| 2290 | Se–Se | 3.73 | 1.9 | 4.95 | 8.97 | 8.97 |
| 2580 | Se–Se | 3.73 | 1.6 | 5.00 | 9.42 | 9.42 |
| 2010 | Se–Zr | 2.58 | 5.0 | 3.70 | 1.19 | 5.34 |
| 2290 | Se–Zr | 2.58 | 5.2 | 3.75 | 1.20 | 5.39 |
| 2580 | Se–Zr | 2.62 | 4.6 | 3.75 | 1.19 | 5.36 |
| 2010 | Zr–Zr | 3.88 | 2.1 | 5.75 | 3.13 | 3.13 |
| 2290 | Zr–Zr | 3.83 | 2.5 | 5.75 | 3.02 | 3.02 |
| 2580 | Zr–Zr | 3.78 | 1.7 | 5.85 | 2.94 | 2.94 |

The same integral, out to about a covalent bond's length, shows bonds between elements that were given negative nominal charges, which those charges don't allow for. The crystal's are counted for as many atoms. All runs began from one melt, so any beyond the crystal's may have formed while that was made.

| T (K) | Pair | Within (Å) | Bonds in the box |
| --- | --- | --- | --- |
| crystal at rest | Se–Se | 2.75 | 0.0 |
| 2010 | Se–Se | 2.75 | 11.3 |
| 2290 | Se–Se | 2.75 | 16.4 |
| 2580 | Se–Se | 2.75 | 23.4 |

## Diffusion

The mean squared displacement of O, in Å²:

| Time (ps) | 2010 K | 2290 K | 2580 K |
| --- | --- | --- | --- |
| 0.1 | 0.47 | 0.56 | 0.76 |
| 0.2 | 0.83 | 1.01 | 1.36 |
| 0.3 | 1.10 | 1.41 | 1.98 |
| 0.4 | 1.36 | 1.80 | 2.62 |
| 0.7 | 2.09 | 2.90 | 4.52 |
| 1.2 | 3.12 | 4.61 | 7.62 |
| 1.9 | 4.48 | 6.91 | 11.66 |
| 3.1 | 6.80 | 10.75 | 17.83 |
| 5.0 | 10.66 | 17.17 | 26.54 |
| 7.5 | 16.11 | 25.72 | 38.08 |
| 10.0 | 20.90 | 34.09 | 47.22 |
| 12.5 | 25.66 | 42.26 | 59.16 |
| 15.0 | 30.25 | 51.33 | 65.77 |
| 17.5 | 35.19 | 60.92 | 76.66 |
| 20.0 | 40.28 | 74.51 | 85.44 |

The mean squared displacement of Si, in Å²:

| Time (ps) | 2010 K | 2290 K | 2580 K |
| --- | --- | --- | --- |
| 0.1 | 0.44 | 0.60 | 0.83 |
| 0.2 | 0.89 | 1.30 | 1.90 |
| 0.3 | 1.27 | 1.96 | 2.95 |
| 0.4 | 1.65 | 2.61 | 4.02 |
| 0.7 | 2.69 | 4.53 | 7.24 |
| 1.2 | 4.21 | 7.59 | 12.49 |
| 1.9 | 6.14 | 11.62 | 19.43 |
| 3.1 | 9.33 | 18.25 | 30.97 |
| 5.0 | 14.48 | 29.50 | 48.83 |
| 7.5 | 20.59 | 45.33 | 71.40 |
| 10.0 | 26.53 | 60.67 | 92.21 |
| 12.5 | 32.90 | 76.20 | 114.42 |
| 15.0 | 38.70 | 93.73 | 133.03 |
| 17.5 | 45.45 | 111.79 | 152.22 |
| 20.0 | 51.75 | 132.69 | 165.33 |

The mean squared displacement of Se, in Å²:

| Time (ps) | 2010 K | 2290 K | 2580 K |
| --- | --- | --- | --- |
| 0.1 | 0.42 | 0.49 | 0.57 |
| 0.2 | 0.97 | 1.21 | 1.50 |
| 0.3 | 1.44 | 1.90 | 2.43 |
| 0.4 | 1.87 | 2.55 | 3.35 |
| 0.7 | 2.99 | 4.42 | 6.06 |
| 1.2 | 4.65 | 7.37 | 10.48 |
| 1.9 | 6.76 | 11.29 | 16.48 |
| 3.1 | 10.27 | 17.74 | 26.61 |
| 5.0 | 15.70 | 27.80 | 42.23 |
| 7.5 | 22.73 | 41.29 | 63.16 |
| 10.0 | 30.06 | 55.01 | 83.93 |
| 12.5 | 37.37 | 69.38 | 104.96 |
| 15.0 | 44.86 | 84.91 | 124.35 |
| 17.5 | 52.74 | 100.48 | 145.43 |
| 20.0 | 60.37 | 118.15 | 161.75 |

The mean squared displacement of Zr, in Å²:

| Time (ps) | 2010 K | 2290 K | 2580 K |
| --- | --- | --- | --- |
| 0.1 | 0.30 | 0.34 | 0.41 |
| 0.2 | 0.66 | 0.78 | 0.97 |
| 0.3 | 0.98 | 1.21 | 1.56 |
| 0.4 | 1.27 | 1.62 | 2.13 |
| 0.7 | 2.06 | 2.84 | 3.88 |
| 1.2 | 3.27 | 4.80 | 6.79 |
| 1.9 | 4.90 | 7.47 | 10.89 |
| 3.1 | 7.77 | 11.87 | 17.61 |
| 5.0 | 12.26 | 18.31 | 27.65 |
| 7.5 | 18.30 | 25.91 | 40.73 |
| 10.0 | 24.42 | 33.83 | 53.35 |
| 12.5 | 31.06 | 42.12 | 65.87 |
| 15.0 | 38.82 | 51.66 | 76.50 |
| 17.5 | 46.53 | 60.47 | 89.47 |
| 20.0 | 53.77 | 71.60 | 100.23 |

D is a sixth of the slope between a tenth and four tenths of the run, with an error from resampling the atoms. The table has it in 10⁻⁵ cm²/s, which is a tenth of an Å²/ps.

| Element | 2010 K | 2290 K | 2580 K |
| --- | --- | --- | --- |
| O | 3.25 ± 0.50 | 6.18 ± 0.98 | 6.49 ± 0.96 |
| Si | 4.14 ± 0.30 | 11.32 ± 1.02 | 13.14 ± 1.14 |
| Se | 4.97 ± 0.28 | 9.98 ± 0.51 | 13.42 ± 0.63 |
| Zr | 4.65 ± 0.81 | 5.88 ± 0.85 | 8.06 ± 1.08 |

## Viscosity

The viscosity is V/kT times the integral of a shear stress's correlation with itself. Five independent shear stresses were followed, each in two halves of the run, and the error is the standard error of those ten. The table has the integral in mPa s against its upper limit.

| Limit (ps) | 2010 K | 2290 K | 2580 K |
| --- | --- | --- | --- |
| 0.2 | 1.17 ± 0.04 | 0.96 ± 0.06 | 0.76 ± 0.02 |
| 0.4 | 1.40 ± 0.08 | 1.07 ± 0.09 | 0.76 ± 0.04 |
| 0.6 | 1.57 ± 0.08 | 1.09 ± 0.09 | 0.76 ± 0.05 |
| 0.8 | 1.65 ± 0.14 | 1.10 ± 0.12 | 0.79 ± 0.06 |
| 1.0 | 1.69 ± 0.20 | 1.16 ± 0.14 | 0.85 ± 0.08 |
| 1.2 | 1.69 ± 0.27 | 1.21 ± 0.14 | 0.81 ± 0.08 |
| 1.4 | 1.66 ± 0.27 | 1.13 ± 0.18 | 0.77 ± 0.10 |
| 1.6 | 1.71 ± 0.27 | 1.16 ± 0.21 | 0.79 ± 0.11 |
| 1.8 | 1.76 ± 0.30 | 1.12 ± 0.23 | 0.72 ± 0.11 |
| 2.0 | 1.85 ± 0.30 | 1.08 ± 0.26 | 0.70 ± 0.11 |
| 2.2 | 1.89 ± 0.32 | 1.18 ± 0.29 | 0.73 ± 0.10 |
| 2.4 | 1.88 ± 0.33 | 1.23 ± 0.32 | 0.68 ± 0.11 |
| 2.6 | 1.78 ± 0.39 | 1.27 ± 0.34 | 0.59 ± 0.09 |
| 2.8 | 1.77 ± 0.45 | 1.22 ± 0.37 | 0.59 ± 0.11 |
| 3.0 | 1.78 ± 0.47 | 1.19 ± 0.36 | 0.63 ± 0.13 |
| 3.2 | 1.74 ± 0.46 | 1.19 ± 0.38 | 0.63 ± 0.14 |
| 3.4 | 1.66 ± 0.47 | 1.18 ± 0.40 | 0.63 ± 0.17 |
| 3.6 | 1.71 ± 0.52 | 1.30 ± 0.39 | 0.68 ± 0.17 |
| 3.8 | 1.75 ± 0.54 | 1.37 ± 0.41 | 0.70 ± 0.17 |
| 4.0 | 1.75 ± 0.58 | 1.33 ± 0.40 | 0.69 ± 0.17 |

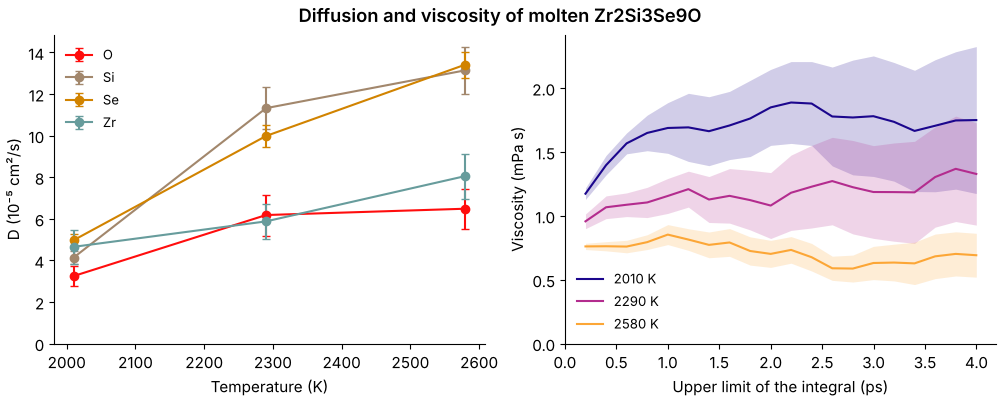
Each element's diffusion coefficient in molten Zr2Si3Se9O against temperature (left), and the Green–Kubo integral of its shear stress with its standard error (right). Its noise grows with the limit, so a viscosity is read from the first stretch that rises by under 15%, if there is one, and leaves out any later drift.

Noise grows with the limit, so the value taken is the mean over the first stretch, from 0.6, 1, 1.4 or 2 ps to twice that, in which the integral rises by under 15%. Half that stretch's change is added to its error in quadrature. Failing such a stretch the last is used, and gives only a lower limit if the rise is larger than the error. At 2010 K it is 1.65 ± 0.18 mPa s, from 0.6 to 1.2 ps. At 2290 K it is 1.14 ± 0.14 mPa s, from 0.6 to 1.2 ps. At 2580 K it is 0.81 ± 0.07 mPa s, from 0.6 to 1.2 ps.
